# The orderings of Li20Zr2Ti on framework F2

Li20Zr2Ti is treated as an alloy, with no charges. This lists ways in which its elements can be arranged on one framework, each relaxed, atoms and cell together. These energies come from a learned interatomic potential, not from DFT, and are for static structures at zero pressure.

Framework F2 was taken from state S2. In its cell of 46 atoms, Ti and Zr share sites, which gives 15 arrangements. With the shared sites taken as alike it has space group C2/m, and 4 symmetry operations map the cell on itself. Symmetry leaves 9 distinct ones, and all were relaxed.

The mean cell, in Å and degrees: a 3.068, b 5.856, c 54.017, α 90.1, β 90.0, γ 105.2
Its other atoms, in fractional coordinates:
Li 0.768 0.613 0.054
Li 0.627 0.363 0.702
Li 0.326 0.735 0.226
Li 0.887 0.853 0.104
Li 0.811 0.715 0.831
Li 0.154 0.387 0.096
Li 0.101 0.297 0.312
Li 0.021 0.148 0.745
Li 0.220 0.542 0.363
Li 0.937 0.953 0.182
Li 0.416 0.933 0.788
Li 0.967 0.040 0.666
Li 0.000 0.110 0.450
Li 0.177 0.466 0.580
Li 0.609 0.326 0.406
Li 0.392 0.895 0.493
Li 0.572 0.252 0.623
Li 0.548 0.180 0.839
Li 0.052 0.217 0.529
Li 0.713 0.515 0.269
Li 0.495 0.069 0.060
Li 0.360 0.825 0.709
Li 0.054 0.197 0.233
Li 0.547 0.173 0.139
Li 0.277 0.633 0.146
Li 0.445 0.003 0.572
Li 0.831 0.760 0.320
Li 0.755 0.611 0.753
Li 0.490 0.079 0.356
Li 0.666 0.415 0.190
Li 0.149 0.392 0.796
Li 0.233 0.576 0.658
Li 0.269 0.647 0.442
Li 0.938 0.953 0.881
Li 0.879 0.862 0.399
Li 0.660 0.432 0.486
Li 0.839 0.789 0.615
Li 0.208 0.500 0.875
Li 0.783 0.680 0.536
Li 0.442 0.979 0.276
The shared sites:
1 0.719 0.515 0.972
2 0.380 0.838 0.008
3 0.595 0.267 0.920
4 0.987 0.052 0.964
5 0.111 0.300 0.015
6 0.327 0.732 0.927

Each line gives the elements on the shared sites in that order, the space group before relaxing if it isn't P1, the number of arrangements that symmetry makes the same as this one, the relaxed volume in Å³/atom, and the energy in meV per atom above the lowest state of Li20Zr2Ti that the search found. 

Zr Ti Zr Zr Zr Ti, C2/m, ×1, 20.33, +9.8
Ti Zr Ti Zr Zr Zr, Cm, ×2, 20.39, +5.4
Zr Zr Zr Zr Ti Ti, Cm, ×2, 20.38, +10.3
Ti Zr Zr Zr Zr Ti, Cm, ×2, 20.34, +6.0
Zr Zr Ti Zr Ti Zr, C2/m, ×1, 20.41, +10.4
Ti Zr Zr Zr Ti Zr, Cm, ×2, 20.39, +6.5
Ti Zr Zr Ti Zr Zr, C2/m, ×1, 20.32, +1.4
Zr Zr Ti Zr Zr Ti, Cm, ×2, 20.37, +10.4
Ti Ti Zr Zr Zr Zr, Cm, ×2, 20.32, +6.1

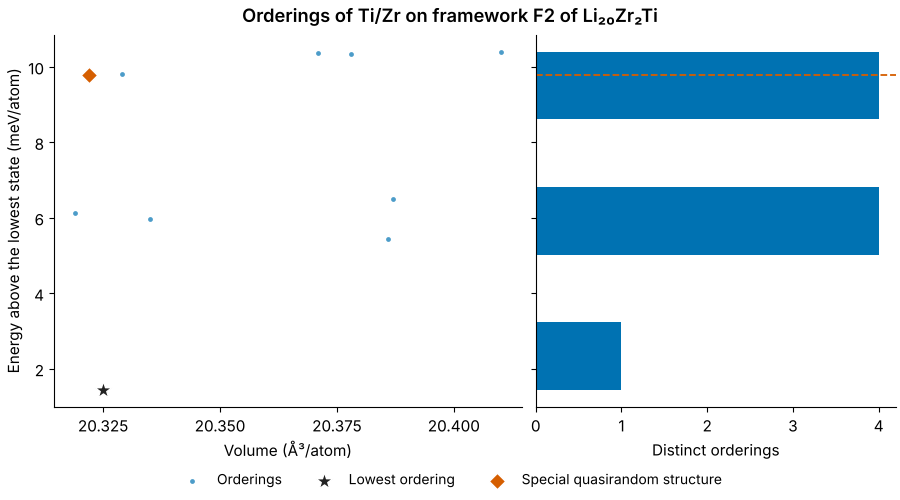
The 9 distinct orderings of Ti/Zr in the 46-atom cell of framework F2 lie from +1.4 to +10.4 meV/atom once relaxed. The special quasirandom structure lies at +9.8. The mean over all arrangements is +7.4.
